# Local structure and the atoms' vibrations: BaSrV3PbO9, polymorph F1 (part 1 of 2)

The nominal charges in BaSrV3PbO9 are Ba +2, Sr +2, V +4, Pb +2 and O -2.

The phonons here are calculated in the learned interatomic potential that was used for the structure search.

Total scattering and X-ray absorption fine structure see distances between atoms, blurred by vibration. Neighbours tend to move together, so the blur is less than their separate motions would give. For two atoms joined by the unit vector d, the mean square relative displacement is σ² = d·U₁·d + d·U₂·d − 2⟨(d·u₁)(d·u₂)⟩, where U is an atom's own mean square displacement and the last term is summed over all the phonons with their phases.

Polymorph F1 is an ensemble of orderings. This covers ordering F1-79 (P4mm, 60 atoms), ordering F1-491 (P4mm, 60 atoms), ordering F1-131 (P4/mmm, 60 atoms) and ordering F1-114 (P4mm, 60 atoms), which stand for 63%, 17%, 9% and 6% of its weight at 300 K, each for itself and for any uncalculated orderings that are assigned to it.

## Ordering F1-79

The phonons are the learned potential's, from a supercell of 3480 atoms and a mesh of 10×10×2 wave vectors. Distances are those of its static structure, with no thermal expansion.

### Near contacts

Each row is a set of contacts that symmetry makes equal, in the first shell of its two elements. Two elements are listed if their shortest distance is within 1.25 times the larger of their nearest-neighbour distances. A shell ends at the widest gap in their distances that begins within 1.35 times the shortest. σ² is in Å². The last column is the share of the two atoms' separate motion at 300 K that their moving together removes.

| Pair | Length (Å) | In the primitive cell | σ² at 20 K | σ² at 100 K | σ² at 200 K | σ² at 300 K | σ² at 450 K | σ² at 600 K | Correlation |
| --- | --- | --- | --- | --- | --- | --- | --- | --- | --- |
| V–O | 1.889 | 2 | 0.0031 | 0.0033 | 0.0038 | 0.0046 | 0.0061 | 0.0077 | 31% |
| V–O | 1.901 | 2 | 0.0032 | 0.0034 | 0.0040 | 0.0049 | 0.0065 | 0.0082 | 29% |
| V–O | 1.902 | 2 | 0.0034 | 0.0037 | 0.0044 | 0.0055 | 0.0074 | 0.0095 | 26% |
| V–O | 1.903 | 2 | 0.0033 | 0.0035 | 0.0041 | 0.0050 | 0.0067 | 0.0085 | 27% |
| V–O | 1.914 | 2 | 0.0035 | 0.0036 | 0.0043 | 0.0054 | 0.0073 | 0.0093 | 26% |
| V–O | 1.918 | 2 | 0.0035 | 0.0037 | 0.0045 | 0.0056 | 0.0076 | 0.0097 | 24% |
| V–O | 1.932 | 8 | 0.0037 | 0.0040 | 0.0050 | 0.0063 | 0.0087 | 0.0112 | 20% |
| V–O | 1.932 | 8 | 0.0037 | 0.0039 | 0.0048 | 0.0060 | 0.0082 | 0.0106 | 20% |
| V–O | 1.932 | 8 | 0.0040 | 0.0044 | 0.0055 | 0.0072 | 0.0099 | 0.0128 | 15% |
| V–O | 1.932 | 8 | 0.0037 | 0.0040 | 0.0049 | 0.0062 | 0.0085 | 0.0109 | 21% |
| V–O | 1.932 | 8 | 0.0037 | 0.0039 | 0.0047 | 0.0059 | 0.0081 | 0.0104 | 21% |
| V–O | 1.932 | 8 | 0.0036 | 0.0038 | 0.0046 | 0.0057 | 0.0077 | 0.0099 | 24% |
| V–O | 1.934 | 2 | 0.0039 | 0.0042 | 0.0052 | 0.0067 | 0.0092 | 0.0119 | 18% |
| V–O | 1.947 | 2 | 0.0039 | 0.0041 | 0.0050 | 0.0064 | 0.0087 | 0.0112 | 17% |
| V–O | 1.952 | 2 | 0.0040 | 0.0043 | 0.0053 | 0.0068 | 0.0093 | 0.0120 | 16% |
| V–O | 1.963 | 2 | 0.0041 | 0.0044 | 0.0055 | 0.0071 | 0.0097 | 0.0126 | 15% |
| V–O | 1.964 | 2 | 0.0044 | 0.0047 | 0.0061 | 0.0079 | 0.0110 | 0.0142 | 10% |
| V–O | 1.983 | 2 | 0.0046 | 0.0050 | 0.0065 | 0.0086 | 0.0120 | 0.0155 | 5% |
| Sr–O | 2.684 | 4 | 0.0045 | 0.0052 | 0.0073 | 0.0098 | 0.0139 | 0.0182 | 16% |
| Sr–O | 2.684 | 4 | 0.0045 | 0.0052 | 0.0072 | 0.0097 | 0.0137 | 0.0179 | 16% |
| Sr–O | 2.690 | 4 | 0.0045 | 0.0052 | 0.0072 | 0.0097 | 0.0138 | 0.0180 | 16% |
| Sr–O | 2.692 | 4 | 0.0049 | 0.0056 | 0.0079 | 0.0107 | 0.0153 | 0.0200 | 15% |
| Sr–O | 2.699 | 4 | 0.0049 | 0.0056 | 0.0079 | 0.0108 | 0.0154 | 0.0202 | 14% |
| Sr–O | 2.701 | 4 | 0.0046 | 0.0052 | 0.0073 | 0.0098 | 0.0140 | 0.0182 | 15% |
| Sr–O | 2.708 | 4 | 0.0048 | 0.0056 | 0.0079 | 0.0108 | 0.0154 | 0.0201 | 15% |
| Sr–O | 2.721 | 4 | 0.0049 | 0.0057 | 0.0081 | 0.0110 | 0.0157 | 0.0205 | 14% |
| Sr–O | 2.732 | 4 | 0.0050 | 0.0058 | 0.0084 | 0.0115 | 0.0164 | 0.0215 | 13% |
| Sr–O | 2.732 | 4 | 0.0049 | 0.0057 | 0.0082 | 0.0111 | 0.0159 | 0.0208 | 13% |
| Sr–O | 2.732 | 4 | 0.0049 | 0.0057 | 0.0081 | 0.0111 | 0.0159 | 0.0208 | 12% |
| Sr–O | 2.732 | 4 | 0.0049 | 0.0056 | 0.0080 | 0.0110 | 0.0157 | 0.0205 | 13% |
| Ba–O | 2.732 | 4 | 0.0036 | 0.0040 | 0.0051 | 0.0067 | 0.0093 | 0.0121 | 25% |
| Ba–O | 2.732 | 4 | 0.0036 | 0.0039 | 0.0051 | 0.0066 | 0.0092 | 0.0120 | 24% |
| Ba–O | 2.732 | 4 | 0.0036 | 0.0040 | 0.0051 | 0.0067 | 0.0093 | 0.0121 | 24% |
| Ba–O | 2.732 | 4 | 0.0036 | 0.0040 | 0.0052 | 0.0068 | 0.0094 | 0.0122 | 25% |
| Ba–O | 2.754 | 4 | 0.0037 | 0.0040 | 0.0053 | 0.0069 | 0.0097 | 0.0125 | 23% |
| Ba–O | 2.759 | 4 | 0.0039 | 0.0043 | 0.0057 | 0.0075 | 0.0105 | 0.0137 | 24% |
| Ba–O | 2.762 | 4 | 0.0039 | 0.0043 | 0.0057 | 0.0075 | 0.0105 | 0.0136 | 23% |
| Ba–O | 2.763 | 4 | 0.0037 | 0.0041 | 0.0053 | 0.0070 | 0.0098 | 0.0127 | 23% |
| Ba–O | 2.769 | 4 | 0.0039 | 0.0043 | 0.0057 | 0.0075 | 0.0106 | 0.0137 | 23% |
| Ba–O | 2.772 | 4 | 0.0040 | 0.0044 | 0.0058 | 0.0077 | 0.0109 | 0.0142 | 23% |
| Ba–O | 2.775 | 4 | 0.0040 | 0.0044 | 0.0059 | 0.0078 | 0.0109 | 0.0142 | 22% |
| Ba–O | 2.780 | 4 | 0.0039 | 0.0043 | 0.0058 | 0.0076 | 0.0107 | 0.0139 | 22% |
| Pb–O | 2.691 | 4 | 0.0050 | 0.0079 | 0.0129 | 0.0183 | 0.0268 | 0.0354 | 0% |
| Pb–O | 2.714 | 4 | 0.0055 | 0.0088 | 0.0145 | 0.0208 | 0.0305 | 0.0403 | −3% |
| Pb–O | 2.724 | 4 | 0.0052 | 0.0088 | 0.0148 | 0.0212 | 0.0311 | 0.0411 | −2% |
| Pb–O | 2.724 | 4 | 0.0053 | 0.0084 | 0.0139 | 0.0198 | 0.0290 | 0.0384 | −1% |
| Pb–O | 2.730 | 4 | 0.0057 | 0.0097 | 0.0163 | 0.0234 | 0.0344 | 0.0455 | −3% |
| Pb–O | 2.732 | 4 | 0.0055 | 0.0086 | 0.0143 | 0.0204 | 0.0299 | 0.0395 | 0% |
| Pb–O | 2.732 | 4 | 0.0057 | 0.0094 | 0.0157 | 0.0225 | 0.0331 | 0.0438 | −5% |
| Pb–O | 2.732 | 4 | 0.0054 | 0.0085 | 0.0139 | 0.0199 | 0.0291 | 0.0384 | 1% |
| Pb–O | 2.732 | 4 | 0.0057 | 0.0094 | 0.0157 | 0.0226 | 0.0331 | 0.0438 | −5% |
| Pb–O | 2.737 | 4 | 0.0055 | 0.0086 | 0.0142 | 0.0203 | 0.0297 | 0.0393 | −2% |
| Pb–O | 2.758 | 4 | 0.0057 | 0.0096 | 0.0161 | 0.0232 | 0.0341 | 0.0451 | −3% |
| Pb–O | 2.761 | 4 | 0.0055 | 0.0094 | 0.0158 | 0.0227 | 0.0334 | 0.0441 | −2% |
| Sr–V | 3.322 | 4 | 0.0025 | 0.0030 | 0.0046 | 0.0064 | 0.0092 | 0.0121 | 30% |
| Sr–V | 3.324 | 4 | 0.0025 | 0.0031 | 0.0048 | 0.0067 | 0.0097 | 0.0127 | 28% |
| Sr–V | 3.325 | 4 | 0.0025 | 0.0031 | 0.0047 | 0.0066 | 0.0096 | 0.0126 | 28% |
| Sr–V | 3.326 | 4 | 0.0025 | 0.0032 | 0.0049 | 0.0069 | 0.0100 | 0.0132 | 28% |
| Sr–V | 3.328 | 4 | 0.0025 | 0.0030 | 0.0046 | 0.0064 | 0.0093 | 0.0122 | 28% |
| Sr–V | 3.330 | 4 | 0.0026 | 0.0032 | 0.0050 | 0.0070 | 0.0101 | 0.0133 | 28% |
| Sr–V | 3.338 | 4 | 0.0025 | 0.0031 | 0.0048 | 0.0067 | 0.0097 | 0.0128 | 27% |
| Sr–V | 3.338 | 4 | 0.0025 | 0.0032 | 0.0048 | 0.0068 | 0.0098 | 0.0129 | 27% |
| Ba–V | 3.347 | 4 | 0.0020 | 0.0025 | 0.0037 | 0.0051 | 0.0073 | 0.0096 | 32% |
| Ba–V | 3.354 | 4 | 0.0020 | 0.0025 | 0.0037 | 0.0051 | 0.0074 | 0.0097 | 32% |
| Ba–V | 3.358 | 4 | 0.0020 | 0.0024 | 0.0036 | 0.0049 | 0.0071 | 0.0093 | 32% |
| Ba–V | 3.363 | 4 | 0.0020 | 0.0024 | 0.0036 | 0.0050 | 0.0072 | 0.0095 | 30% |
| Ba–V | 3.367 | 4 | 0.0020 | 0.0024 | 0.0036 | 0.0050 | 0.0072 | 0.0095 | 32% |
| Ba–V | 3.368 | 4 | 0.0020 | 0.0024 | 0.0035 | 0.0049 | 0.0070 | 0.0092 | 33% |
| Ba–V | 3.371 | 4 | 0.0020 | 0.0024 | 0.0036 | 0.0049 | 0.0071 | 0.0094 | 32% |
| Ba–V | 3.372 | 4 | 0.0021 | 0.0025 | 0.0037 | 0.0052 | 0.0075 | 0.0099 | 31% |
| V–Pb | 3.322 | 4 | 0.0024 | 0.0042 | 0.0073 | 0.0106 | 0.0156 | 0.0206 | 33% |
| V–Pb | 3.331 | 4 | 0.0024 | 0.0043 | 0.0075 | 0.0109 | 0.0161 | 0.0213 | 33% |
| V–Pb | 3.336 | 4 | 0.0025 | 0.0044 | 0.0076 | 0.0110 | 0.0162 | 0.0214 | 33% |
| V–Pb | 3.342 | 4 | 0.0024 | 0.0043 | 0.0075 | 0.0109 | 0.0160 | 0.0212 | 32% |
| V–Pb | 3.349 | 4 | 0.0026 | 0.0048 | 0.0084 | 0.0122 | 0.0180 | 0.0238 | 33% |
| V–Pb | 3.352 | 4 | 0.0026 | 0.0048 | 0.0085 | 0.0123 | 0.0182 | 0.0242 | 33% |
| V–Pb | 3.361 | 4 | 0.0026 | 0.0049 | 0.0086 | 0.0125 | 0.0185 | 0.0245 | 32% |
| V–Pb | 3.362 | 4 | 0.0026 | 0.0048 | 0.0085 | 0.0124 | 0.0183 | 0.0242 | 32% |

Where a shell is narrow, a measurement sees its thermal σ² and the static variance of its lengths added together. By kind, and split at any gap of over 0.2 Å, these are:

| Pair | Contacts in the primitive cell | Mean length (Å) | Static variance (Å²) | Thermal σ² at 20 K (Å²) | At 300 K | Range of lengths (Å) | Range of σ² at 300 K |
| --- | --- | --- | --- | --- | --- | --- | --- |
| V–O | 72 | 1.932 | 0.0003 | 0.0037 | 0.0062 | 1.889 to 1.983 | 0.0046 to 0.0086 |
| Sr–O | 48 | 2.709 | 0.0004 | 0.0048 | 0.0106 | 2.684 to 2.732 | 0.0097 to 0.0115 |
| Ba–O | 48 | 2.755 | 0.0003 | 0.0038 | 0.0072 | 2.732 to 2.780 | 0.0066 to 0.0078 |
| Pb–O | 48 | 2.731 | 0.0003 | 0.0055 | 0.0213 | 2.691 to 2.761 | 0.0183 to 0.0234 |
| Sr–V | 32 | 3.329 | 0.0000 | 0.0025 | 0.0067 | 3.322 to 3.338 | 0.0064 to 0.0070 |
| Ba–V | 32 | 3.362 | 0.0001 | 0.0020 | 0.0050 | 3.347 to 3.372 | 0.0049 to 0.0052 |
| V–Pb | 32 | 3.344 | 0.0002 | 0.0025 | 0.0116 | 3.322 to 3.362 | 0.0106 to 0.0125 |

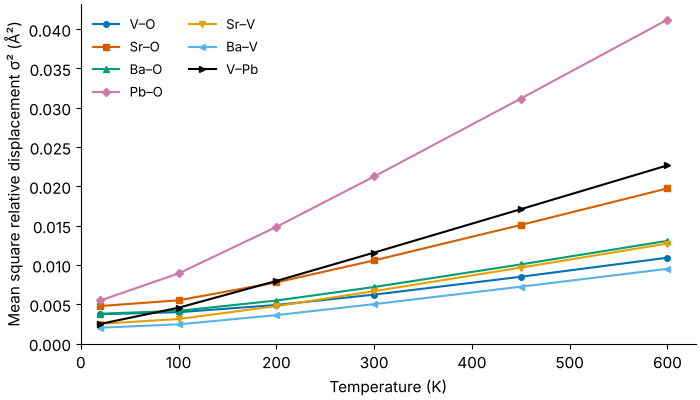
The mean σ² of each kind of near contact in ordering F1-79. A stiff bond has a small value that rises slowly.

### Pair distribution

Every pair within 13.5 Å adds a Gaussian of variance σ² at its distance. With ρᵢⱼ(r) the pairs of two elements per Å and per atom, each counted from both of its atoms, ρ the atoms per Å³ and w an element's weight, G(r) = Σ wᵢ·wⱼ·ρᵢⱼ(r)/(⟨w⟩²·r) − 4πr·ρ. Here ρ = 1/11.527. For X-rays w is taken as the atomic number, and for neutrons it is the natural element's scattering length in pymatgen's table. That length is negative for V, whose pairs with the other elements give negative peaks. At 300 K, in 1/Å²:

| r (Å) | X-rays | neutrons |
| --- | --- | --- |
| 1.20 | −1.31 | −1.31 |
| 1.30 | −1.42 | −1.42 |
| 1.40 | −1.53 | −1.53 |
| 1.50 | −1.64 | −1.64 |
| 1.60 | −1.74 | −1.74 |
| 1.70 | −1.81 | −1.86 |
| 1.80 | −1.25 | −2.13 |
| 1.90 | 0.35 | −2.63 |
| 2.00 | −0.51 | −2.56 |
| 2.10 | −2.02 | −2.35 |
| 2.20 | −2.38 | −2.39 |
| 2.30 | −2.47 | −2.45 |
| 2.40 | −2.39 | −2.22 |
| 2.50 | −1.69 | −0.57 |
| 2.60 | 0.73 | 6.85 |
| 2.70 | 4.26 | 18.51 |
| 2.80 | 3.09 | 13.79 |
| 2.90 | −0.97 | 1.81 |
| 3.00 | −2.75 | −2.40 |
| 3.10 | −2.80 | −3.25 |
| 3.20 | −0.01 | −3.61 |
| 3.30 | 7.49 | −4.04 |
| 3.40 | 7.03 | −4.10 |
| 3.50 | −0.92 | −3.83 |
| 3.60 | −2.80 | −3.34 |
| 3.70 | −0.62 | −1.47 |
| 3.80 | 4.46 | 2.00 |
| 3.90 | 5.31 | 2.39 |
| 4.00 | 0.06 | −1.20 |
| 4.10 | −3.04 | −3.76 |
| 4.20 | −2.56 | −4.89 |
| 4.30 | −1.02 | −5.48 |
| 4.40 | −2.04 | −4.96 |
| 4.50 | −3.15 | −2.02 |
| 4.60 | −0.74 | 6.86 |
| 4.70 | 3.26 | 17.50 |
| 4.80 | 1.93 | 13.68 |
| 4.90 | −2.73 | 1.59 |
| 5.00 | −4.89 | −4.17 |
| 5.10 | −5.15 | −5.29 |
| 5.20 | −4.17 | −4.86 |
| 5.30 | −0.60 | −2.14 |
| 5.40 | 6.34 | 2.93 |
| 5.50 | 7.77 | 3.57 |
| 5.60 | 1.22 | −1.62 |
| 5.70 | −1.94 | −5.52 |
| 5.80 | −2.12 | −6.22 |
| 5.90 | −2.98 | −3.14 |
| 6.00 | −1.96 | 4.70 |
| 6.10 | 0.02 | 10.61 |
| 6.20 | 0.48 | 5.38 |
| 6.30 | 4.90 | −3.02 |
| 6.40 | 10.90 | −6.57 |
| 6.50 | 5.95 | −6.01 |
| 6.60 | 1.28 | −3.32 |
| 6.70 | 0.93 | −1.94 |
| 6.80 | −2.03 | −4.12 |
| 6.90 | −3.89 | −6.26 |
| 7.00 | −3.43 | −3.34 |
| 7.10 | −1.00 | 8.42 |
| 7.20 | 2.66 | 20.81 |
| 7.30 | 0.89 | 15.67 |
| 7.40 | −4.21 | 1.24 |
| 7.50 | −6.42 | −5.73 |
| 7.60 | −5.41 | −6.13 |
| 7.70 | −3.24 | −4.94 |
| 7.80 | −3.34 | −5.84 |
| 7.90 | −3.36 | −7.27 |
| 8.00 | −2.78 | −4.34 |

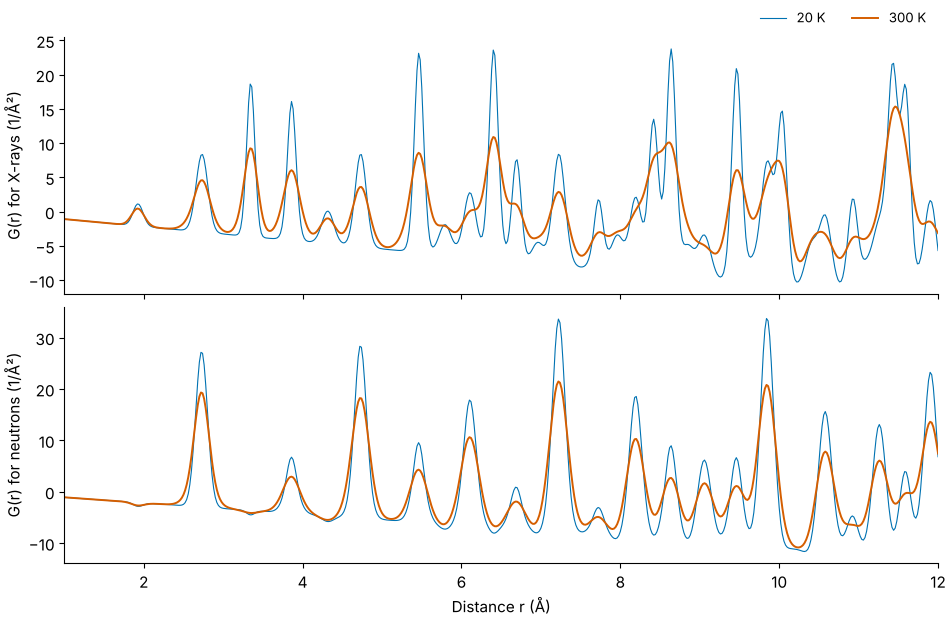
The reduced pair distribution function of ordering F1-79 at 20 and 300 K, weighted for X-rays and for neutrons. The peaks' widths come from harmonic vibration alone, with no instrument's blur.

### Kinetic energies and isotopes

An atom's kinetic energy K is half of its share of every mode's energy, and its mean force constant is its mass times its mean square angular frequency. K exceeds the classical 3kT/2 by an amount that, when hot, goes as the force constant over the mass, so among one element's sites the stiffest draws the heavy isotopes most. Modes too soft to count elsewhere are given their classical energy here. For a nominal isotope one unit heavier than the element's mean mass m, whether or not it has one, ln β = (K/kT − 3/2)/(m + 1), to first order in the mass. For the first site below at 300 K that is (49.599/25.852 − 1.5)/(16.00 + 1) = 24.62×10⁻³. Between two phases at equilibrium the difference of their 1000 ln β is the vibrational part of the fractionation, per thousand. In the heaviest elements the nucleus's size matters more.

| Element | Atoms | Nearest neighbour (Å) | K at 20 K (meV) | K at 300 K | K at 600 K | Force constant (N/m) | 1000 ln β at 300 K | At 600 K |
| --- | --- | --- | --- | --- | --- | --- | --- | --- |
| O | 4 | 1.932 | 35.074 | 49.599 | 83.263 | 148 | 24.62 | 6.49 |
| O | 2 | 1.903 | 35.623 | 50.109 | 83.564 | 156 | 25.79 | 6.84 |
| O | 4 | 1.932 | 36.173 | 50.106 | 83.534 | 155 | 25.78 | 6.80 |
| O | 4 | 1.932 | 35.811 | 49.866 | 83.398 | 151 | 25.23 | 6.65 |
| O | 2 | 1.934 | 34.739 | 49.292 | 83.083 | 143 | 23.92 | 6.29 |
| O | 4 | 1.932 | 35.156 | 49.647 | 83.289 | 148 | 24.73 | 6.52 |
| O | 2 | 1.964 | 35.907 | 49.757 | 83.325 | 149 | 24.98 | 6.56 |
| O | 4 | 1.932 | 35.885 | 50.039 | 83.506 | 154 | 25.63 | 6.77 |
| O | 2 | 1.902 | 35.614 | 50.077 | 83.544 | 155 | 25.71 | 6.81 |
| O | 4 | 1.932 | 35.776 | 50.088 | 83.542 | 155 | 25.74 | 6.81 |
| O | 2 | 1.947 | 34.860 | 49.374 | 83.129 | 144 | 24.11 | 6.34 |
| O | 2 | 1.889 | 37.666 | 51.361 | 84.269 | 174 | 28.63 | 7.64 |
| V | 2 | 1.918 | 26.649 | 45.344 | 80.960 | 278 | 4.89 | 1.27 |
| V | 2 | 1.932 | 26.414 | 45.243 | 80.910 | 274 | 4.81 | 1.25 |
| V | 2 | 1.914 | 26.899 | 45.465 | 81.026 | 284 | 4.98 | 1.29 |
| V | 2 | 1.902 | 26.691 | 45.364 | 80.971 | 279 | 4.90 | 1.27 |
| V | 2 | 1.901 | 27.049 | 45.556 | 81.077 | 288 | 5.05 | 1.31 |
| V | 2 | 1.889 | 27.380 | 45.753 | 81.183 | 297 | 5.19 | 1.35 |
| Sr | 1 | 2.692 | 12.633 | 40.282 | 78.317 | 106 | 0.66 | 0.17 |
| Sr | 1 | 2.684 | 12.413 | 40.234 | 78.292 | 103 | 0.64 | 0.16 |
| Sr | 1 | 2.690 | 12.524 | 40.255 | 78.303 | 104 | 0.64 | 0.16 |
| Sr | 1 | 2.684 | 12.610 | 40.278 | 78.315 | 106 | 0.65 | 0.17 |
| Ba | 1 | 2.732 | 12.600 | 40.291 | 78.321 | 167 | 0.42 | 0.11 |
| Ba | 1 | 2.732 | 12.644 | 40.311 | 78.331 | 169 | 0.43 | 0.11 |
| Ba | 1 | 2.732 | 12.530 | 40.277 | 78.314 | 166 | 0.42 | 0.11 |
| Ba | 1 | 2.732 | 12.717 | 40.325 | 78.339 | 171 | 0.43 | 0.11 |
| Pb | 1 | 2.691 | 5.913 | 39.196 | 77.769 | 70 | 0.08 | 0.02 |
| Pb | 1 | 2.724 | 5.602 | 39.161 | 77.751 | 64 | 0.07 | 0.02 |
| Pb | 1 | 2.730 | 5.586 | 39.159 | 77.750 | 64 | 0.07 | 0.02 |
| Pb | 1 | 2.714 | 5.872 | 39.193 | 77.767 | 70 | 0.08 | 0.02 |

## Ordering F1-491

The phonons are the learned potential's, from a supercell of 3480 atoms and a mesh of 10×10×2 wave vectors. Distances are those of its static structure, with no thermal expansion.

### Near contacts

Each row is a set of contacts that symmetry makes equal, in the first shell of its two elements. Two elements are listed if their shortest distance is within 1.25 times the larger of their nearest-neighbour distances. A shell ends at the widest gap in their distances that begins within 1.35 times the shortest. σ² is in Å². The last column is the share of the two atoms' separate motion at 300 K that their moving together removes.

| Pair | Length (Å) | In the primitive cell | σ² at 20 K | σ² at 100 K | σ² at 200 K | σ² at 300 K | σ² at 450 K | σ² at 600 K | Correlation |
| --- | --- | --- | --- | --- | --- | --- | --- | --- | --- |
| V–O | 1.888 | 2 | 0.0032 | 0.0034 | 0.0040 | 0.0049 | 0.0065 | 0.0083 | 30% |
| V–O | 1.902 | 2 | 0.0033 | 0.0034 | 0.0040 | 0.0050 | 0.0066 | 0.0084 | 28% |
| V–O | 1.904 | 2 | 0.0034 | 0.0035 | 0.0041 | 0.0051 | 0.0068 | 0.0087 | 27% |
| V–O | 1.911 | 2 | 0.0035 | 0.0037 | 0.0045 | 0.0056 | 0.0076 | 0.0097 | 24% |
| V–O | 1.913 | 2 | 0.0035 | 0.0036 | 0.0043 | 0.0054 | 0.0073 | 0.0093 | 25% |
| V–O | 1.928 | 2 | 0.0037 | 0.0038 | 0.0046 | 0.0058 | 0.0079 | 0.0101 | 22% |
| V–O | 1.932 | 8 | 0.0037 | 0.0039 | 0.0049 | 0.0062 | 0.0084 | 0.0108 | 22% |
| V–O | 1.932 | 8 | 0.0038 | 0.0040 | 0.0049 | 0.0062 | 0.0085 | 0.0109 | 20% |
| V–O | 1.932 | 8 | 0.0037 | 0.0039 | 0.0048 | 0.0061 | 0.0083 | 0.0106 | 20% |
| V–O | 1.932 | 8 | 0.0036 | 0.0038 | 0.0046 | 0.0058 | 0.0079 | 0.0102 | 22% |
| V–O | 1.932 | 8 | 0.0038 | 0.0040 | 0.0049 | 0.0062 | 0.0084 | 0.0108 | 19% |
| V–O | 1.932 | 8 | 0.0038 | 0.0041 | 0.0051 | 0.0065 | 0.0089 | 0.0115 | 19% |
| V–O | 1.937 | 2 | 0.0037 | 0.0039 | 0.0048 | 0.0060 | 0.0081 | 0.0105 | 22% |
| V–O | 1.940 | 2 | 0.0038 | 0.0040 | 0.0048 | 0.0061 | 0.0083 | 0.0107 | 19% |
| V–O | 1.941 | 2 | 0.0039 | 0.0041 | 0.0050 | 0.0063 | 0.0087 | 0.0112 | 18% |
| V–O | 1.957 | 2 | 0.0040 | 0.0042 | 0.0052 | 0.0066 | 0.0090 | 0.0116 | 17% |
| V–O | 1.967 | 2 | 0.0044 | 0.0047 | 0.0061 | 0.0079 | 0.0110 | 0.0143 | 10% |
| V–O | 1.976 | 2 | 0.0044 | 0.0048 | 0.0061 | 0.0079 | 0.0110 | 0.0143 | 9% |
| Sr–O | 2.679 | 4 | 0.0045 | 0.0051 | 0.0071 | 0.0095 | 0.0135 | 0.0177 | 17% |
| Sr–O | 2.686 | 4 | 0.0049 | 0.0056 | 0.0079 | 0.0108 | 0.0154 | 0.0201 | 16% |
| Sr–O | 2.695 | 4 | 0.0046 | 0.0052 | 0.0073 | 0.0098 | 0.0140 | 0.0182 | 15% |
| Sr–O | 2.700 | 4 | 0.0049 | 0.0057 | 0.0081 | 0.0110 | 0.0157 | 0.0206 | 15% |
| Sr–O | 2.701 | 4 | 0.0049 | 0.0056 | 0.0080 | 0.0109 | 0.0155 | 0.0203 | 14% |
| Sr–O | 2.713 | 4 | 0.0046 | 0.0054 | 0.0076 | 0.0103 | 0.0147 | 0.0192 | 14% |
| Sr–O | 2.720 | 4 | 0.0049 | 0.0056 | 0.0080 | 0.0109 | 0.0156 | 0.0204 | 13% |
| Sr–O | 2.732 | 4 | 0.0049 | 0.0057 | 0.0082 | 0.0112 | 0.0160 | 0.0209 | 12% |
| Sr–O | 2.732 | 4 | 0.0049 | 0.0057 | 0.0081 | 0.0110 | 0.0157 | 0.0206 | 12% |
| Sr–O | 2.732 | 4 | 0.0050 | 0.0058 | 0.0083 | 0.0113 | 0.0162 | 0.0212 | 13% |
| Sr–O | 2.732 | 4 | 0.0049 | 0.0057 | 0.0081 | 0.0111 | 0.0158 | 0.0208 | 12% |
| Sr–O | 2.732 | 4 | 0.0050 | 0.0058 | 0.0082 | 0.0113 | 0.0161 | 0.0211 | 13% |
| Ba–O | 2.732 | 4 | 0.0036 | 0.0040 | 0.0052 | 0.0067 | 0.0094 | 0.0122 | 25% |
| Ba–O | 2.732 | 4 | 0.0036 | 0.0039 | 0.0051 | 0.0066 | 0.0092 | 0.0119 | 24% |
| Ba–O | 2.732 | 4 | 0.0036 | 0.0040 | 0.0051 | 0.0067 | 0.0093 | 0.0121 | 24% |
| Ba–O | 2.732 | 4 | 0.0036 | 0.0040 | 0.0051 | 0.0067 | 0.0093 | 0.0121 | 24% |
| Ba–O | 2.744 | 4 | 0.0039 | 0.0042 | 0.0056 | 0.0074 | 0.0103 | 0.0134 | 24% |
| Ba–O | 2.751 | 4 | 0.0039 | 0.0043 | 0.0056 | 0.0074 | 0.0104 | 0.0135 | 24% |
| Ba–O | 2.763 | 4 | 0.0039 | 0.0043 | 0.0056 | 0.0074 | 0.0104 | 0.0135 | 23% |
| Ba–O | 2.770 | 4 | 0.0040 | 0.0044 | 0.0058 | 0.0077 | 0.0108 | 0.0141 | 23% |
| Ba–O | 2.771 | 4 | 0.0039 | 0.0043 | 0.0057 | 0.0075 | 0.0106 | 0.0137 | 22% |
| Ba–O | 2.771 | 4 | 0.0040 | 0.0044 | 0.0059 | 0.0078 | 0.0110 | 0.0143 | 23% |
| Ba–O | 2.775 | 4 | 0.0039 | 0.0043 | 0.0058 | 0.0076 | 0.0107 | 0.0139 | 23% |
| Ba–O | 2.778 | 4 | 0.0041 | 0.0045 | 0.0060 | 0.0080 | 0.0112 | 0.0146 | 22% |
| Pb–O | 2.695 | 4 | 0.0049 | 0.0076 | 0.0125 | 0.0177 | 0.0258 | 0.0341 | 2% |
| Pb–O | 2.710 | 4 | 0.0050 | 0.0080 | 0.0131 | 0.0187 | 0.0274 | 0.0362 | 0% |
| Pb–O | 2.710 | 4 | 0.0050 | 0.0080 | 0.0132 | 0.0188 | 0.0275 | 0.0364 | 0% |
| Pb–O | 2.711 | 4 | 0.0051 | 0.0087 | 0.0146 | 0.0209 | 0.0306 | 0.0404 | 0% |
| Pb–O | 2.719 | 4 | 0.0049 | 0.0077 | 0.0126 | 0.0179 | 0.0262 | 0.0346 | 1% |
| Pb–O | 2.732 | 4 | 0.0055 | 0.0086 | 0.0142 | 0.0203 | 0.0298 | 0.0394 | 1% |
| Pb–O | 2.732 | 4 | 0.0055 | 0.0086 | 0.0142 | 0.0203 | 0.0297 | 0.0393 | 1% |
| Pb–O | 2.732 | 4 | 0.0056 | 0.0090 | 0.0149 | 0.0214 | 0.0313 | 0.0414 | −4% |
| Pb–O | 2.732 | 4 | 0.0053 | 0.0080 | 0.0130 | 0.0186 | 0.0271 | 0.0358 | 2% |
| Pb–O | 2.740 | 4 | 0.0053 | 0.0084 | 0.0139 | 0.0199 | 0.0291 | 0.0385 | 0% |
| Pb–O | 2.740 | 4 | 0.0053 | 0.0085 | 0.0140 | 0.0199 | 0.0292 | 0.0386 | 0% |
| Pb–O | 2.776 | 4 | 0.0055 | 0.0093 | 0.0156 | 0.0224 | 0.0328 | 0.0434 | −2% |
| Sr–V | 3.318 | 4 | 0.0025 | 0.0031 | 0.0047 | 0.0066 | 0.0096 | 0.0126 | 30% |
| Sr–V | 3.321 | 4 | 0.0025 | 0.0031 | 0.0047 | 0.0066 | 0.0096 | 0.0127 | 29% |
| Sr–V | 3.329 | 4 | 0.0025 | 0.0031 | 0.0048 | 0.0067 | 0.0097 | 0.0128 | 29% |
| Sr–V | 3.331 | 4 | 0.0025 | 0.0031 | 0.0048 | 0.0067 | 0.0097 | 0.0128 | 27% |
| Sr–V | 3.333 | 4 | 0.0025 | 0.0031 | 0.0046 | 0.0065 | 0.0094 | 0.0124 | 28% |
| Sr–V | 3.335 | 4 | 0.0025 | 0.0031 | 0.0048 | 0.0067 | 0.0097 | 0.0127 | 27% |
| Sr–V | 3.347 | 4 | 0.0026 | 0.0032 | 0.0050 | 0.0070 | 0.0101 | 0.0133 | 28% |
| Sr–V | 3.348 | 4 | 0.0026 | 0.0033 | 0.0050 | 0.0071 | 0.0102 | 0.0135 | 28% |
| Ba–V | 3.346 | 4 | 0.0020 | 0.0023 | 0.0034 | 0.0046 | 0.0067 | 0.0088 | 34% |
| Ba–V | 3.348 | 4 | 0.0020 | 0.0023 | 0.0034 | 0.0047 | 0.0067 | 0.0088 | 33% |
| Ba–V | 3.352 | 4 | 0.0020 | 0.0024 | 0.0035 | 0.0049 | 0.0070 | 0.0092 | 32% |
| Ba–V | 3.360 | 4 | 0.0020 | 0.0024 | 0.0035 | 0.0049 | 0.0070 | 0.0093 | 31% |
| Ba–V | 3.366 | 4 | 0.0020 | 0.0025 | 0.0037 | 0.0051 | 0.0073 | 0.0096 | 32% |
| Ba–V | 3.366 | 4 | 0.0020 | 0.0025 | 0.0037 | 0.0051 | 0.0074 | 0.0097 | 33% |
| Ba–V | 3.372 | 4 | 0.0020 | 0.0025 | 0.0037 | 0.0052 | 0.0075 | 0.0098 | 32% |
| Ba–V | 3.373 | 4 | 0.0020 | 0.0024 | 0.0036 | 0.0049 | 0.0071 | 0.0093 | 33% |
| V–Pb | 3.326 | 4 | 0.0024 | 0.0041 | 0.0070 | 0.0102 | 0.0150 | 0.0199 | 34% |
| V–Pb | 3.339 | 4 | 0.0025 | 0.0044 | 0.0077 | 0.0111 | 0.0165 | 0.0218 | 31% |
| V–Pb | 3.340 | 4 | 0.0024 | 0.0042 | 0.0072 | 0.0104 | 0.0153 | 0.0203 | 33% |
| V–Pb | 3.340 | 4 | 0.0025 | 0.0044 | 0.0077 | 0.0112 | 0.0165 | 0.0219 | 31% |
| V–Pb | 3.343 | 4 | 0.0025 | 0.0044 | 0.0077 | 0.0112 | 0.0166 | 0.0220 | 31% |
| V–Pb | 3.343 | 4 | 0.0025 | 0.0046 | 0.0081 | 0.0118 | 0.0175 | 0.0232 | 34% |
| V–Pb | 3.344 | 4 | 0.0025 | 0.0044 | 0.0077 | 0.0112 | 0.0165 | 0.0219 | 31% |
| V–Pb | 3.370 | 4 | 0.0026 | 0.0048 | 0.0084 | 0.0122 | 0.0181 | 0.0240 | 32% |

Where a shell is narrow, a measurement sees its thermal σ² and the static variance of its lengths added together. By kind, and split at any gap of over 0.2 Å, these are:

| Pair | Contacts in the primitive cell | Mean length (Å) | Static variance (Å²) | Thermal σ² at 20 K (Å²) | At 300 K | Range of lengths (Å) | Range of σ² at 300 K |
| --- | --- | --- | --- | --- | --- | --- | --- |
| V–O | 72 | 1.931 | 0.0002 | 0.0037 | 0.0061 | 1.888 to 1.976 | 0.0049 to 0.0079 |
| Sr–O | 48 | 2.713 | 0.0004 | 0.0048 | 0.0108 | 2.679 to 2.732 | 0.0095 to 0.0113 |
| Ba–O | 48 | 2.754 | 0.0003 | 0.0038 | 0.0073 | 2.732 to 2.778 | 0.0066 to 0.0080 |
| Pb–O | 48 | 2.727 | 0.0004 | 0.0053 | 0.0197 | 2.695 to 2.776 | 0.0177 to 0.0224 |
| Sr–V | 32 | 3.333 | 0.0001 | 0.0025 | 0.0067 | 3.318 to 3.348 | 0.0065 to 0.0071 |
| Ba–V | 32 | 3.360 | 0.0001 | 0.0020 | 0.0049 | 3.346 to 3.373 | 0.0046 to 0.0052 |
| V–Pb | 32 | 3.343 | 0.0001 | 0.0025 | 0.0112 | 3.326 to 3.370 | 0.0102 to 0.0122 |

### Pair distribution

Every pair within 13.5 Å adds a Gaussian of variance σ² at its distance. With ρᵢⱼ(r) the pairs of two elements per Å and per atom, each counted from both of its atoms, ρ the atoms per Å³ and w an element's weight, G(r) = Σ wᵢ·wⱼ·ρᵢⱼ(r)/(⟨w⟩²·r) − 4πr·ρ. Here ρ = 1/11.528. For X-rays w is taken as the atomic number, and for neutrons it is the natural element's scattering length in pymatgen's table. That length is negative for V, whose pairs with the other elements give negative peaks. At 300 K, in 1/Å²:

| r (Å) | X-rays | neutrons |
| --- | --- | --- |
| 1.20 | −1.31 | −1.31 |
| 1.30 | −1.42 | −1.42 |
| 1.40 | −1.53 | −1.53 |
| 1.50 | −1.64 | −1.64 |
| 1.60 | −1.74 | −1.74 |
| 1.70 | −1.81 | −1.86 |
| 1.80 | −1.26 | −2.12 |
| 1.90 | 0.36 | −2.63 |
| 2.00 | −0.50 | −2.57 |
| 2.10 | −2.03 | −2.35 |
| 2.20 | −2.38 | −2.40 |
| 2.30 | −2.48 | −2.46 |
| 2.40 | −2.41 | −2.26 |
| 2.50 | −1.71 | −0.63 |
| 2.60 | 0.75 | 6.80 |
| 2.70 | 4.35 | 18.65 |
| 2.80 | 3.14 | 13.95 |
| 2.90 | −0.99 | 1.77 |
| 3.00 | −2.80 | −2.47 |
| 3.10 | −2.85 | −3.28 |
| 3.20 | −0.06 | −3.61 |
| 3.30 | 7.63 | −4.04 |
| 3.40 | 7.08 | −4.10 |
| 3.50 | −0.97 | −3.83 |
| 3.60 | −2.81 | −3.36 |
| 3.70 | −0.64 | −1.52 |
| 3.80 | 4.72 | 2.09 |
| 3.90 | 5.68 | 2.56 |
| 4.00 | 0.06 | −1.20 |
| 4.10 | −3.04 | −3.78 |
| 4.20 | −2.56 | −4.88 |
| 4.30 | −0.96 | −5.49 |
| 4.40 | −2.04 | −5.00 |
| 4.50 | −3.23 | −2.17 |
| 4.60 | −0.78 | 6.71 |
| 4.70 | 3.42 | 17.80 |
| 4.80 | 2.01 | 13.90 |
| 4.90 | −2.80 | 1.49 |
| 5.00 | −4.95 | −4.24 |
| 5.10 | −5.27 | −5.34 |
| 5.20 | −4.36 | −4.94 |
| 5.30 | −0.70 | −2.26 |
| 5.40 | 6.41 | 2.93 |
| 5.50 | 7.69 | 3.66 |
| 5.60 | 1.01 | −1.65 |
| 5.70 | −2.15 | −5.60 |
| 5.80 | −2.21 | −6.34 |
| 5.90 | −3.07 | −3.34 |
| 6.00 | −1.99 | 4.64 |
| 6.10 | 0.10 | 10.96 |
| 6.20 | 0.38 | 5.58 |
| 6.30 | 4.79 | −3.13 |
| 6.40 | 11.29 | −6.68 |
| 6.50 | 5.86 | −6.07 |
| 6.60 | 1.04 | −3.31 |
| 6.70 | 0.98 | −1.83 |
| 6.80 | −2.22 | −4.12 |
| 6.90 | −4.00 | −6.37 |
| 7.00 | −3.48 | −3.64 |
| 7.10 | −1.03 | 8.23 |
| 7.20 | 2.88 | 21.32 |
| 7.30 | 1.00 | 16.08 |
| 7.40 | −4.35 | 1.07 |
| 7.50 | −6.53 | −5.92 |
| 7.60 | −5.42 | −6.20 |
| 7.70 | −3.09 | −4.86 |
| 7.80 | −3.28 | −5.78 |
| 7.90 | −3.45 | −7.42 |
| 8.00 | −2.83 | −4.65 |

### Kinetic energies and isotopes

An atom's kinetic energy K is half of its share of every mode's energy, and its mean force constant is its mass times its mean square angular frequency. K exceeds the classical 3kT/2 by an amount that, when hot, goes as the force constant over the mass, so among one element's sites the stiffest draws the heavy isotopes most. Modes too soft to count elsewhere are given their classical energy here. For a nominal isotope one unit heavier than the element's mean mass m, whether or not it has one, ln β = (K/kT − 3/2)/(m + 1), to first order in the mass. For the first site below at 300 K that is (49.681/25.852 − 1.5)/(16.00 + 1) = 24.81×10⁻³. Between two phases at equilibrium the difference of their 1000 ln β is the vibrational part of the fractionation, per thousand. In the heaviest elements the nucleus's size matters more.

| Element | Atoms | Nearest neighbour (Å) | K at 20 K (meV) | K at 300 K | K at 600 K | Force constant (N/m) | 1000 ln β at 300 K | At 600 K |
| --- | --- | --- | --- | --- | --- | --- | --- | --- |
| O | 4 | 1.932 | 35.056 | 49.681 | 83.316 | 149 | 24.81 | 6.55 |
| O | 2 | 1.911 | 33.676 | 48.944 | 82.913 | 138 | 23.13 | 6.09 |
| O | 4 | 1.932 | 35.950 | 49.976 | 83.462 | 153 | 25.48 | 6.72 |
| O | 4 | 1.932 | 35.863 | 50.023 | 83.497 | 154 | 25.59 | 6.76 |
| O | 2 | 1.888 | 37.538 | 51.295 | 84.234 | 173 | 28.48 | 7.60 |
| O | 4 | 1.932 | 36.019 | 50.111 | 83.544 | 155 | 25.79 | 6.81 |
| O | 2 | 1.941 | 34.863 | 49.357 | 83.119 | 144 | 24.07 | 6.33 |
| O | 4 | 1.932 | 35.997 | 49.998 | 83.475 | 153 | 25.53 | 6.73 |
| O | 2 | 1.928 | 36.794 | 50.480 | 83.741 | 160 | 26.63 | 7.04 |
| O | 4 | 1.932 | 35.106 | 49.501 | 83.200 | 146 | 24.40 | 6.42 |
| O | 2 | 1.904 | 35.696 | 50.111 | 83.562 | 156 | 25.79 | 6.83 |
| O | 2 | 1.967 | 35.965 | 49.793 | 83.344 | 149 | 25.07 | 6.59 |
| V | 2 | 1.888 | 26.884 | 45.507 | 81.050 | 286 | 5.01 | 1.30 |
| V | 2 | 1.902 | 26.936 | 45.513 | 81.054 | 286 | 5.02 | 1.30 |
| V | 2 | 1.932 | 26.861 | 45.437 | 81.011 | 283 | 4.96 | 1.29 |
| V | 2 | 1.904 | 27.178 | 45.617 | 81.108 | 291 | 5.09 | 1.32 |
| V | 2 | 1.913 | 26.760 | 45.408 | 80.997 | 282 | 4.94 | 1.28 |
| V | 2 | 1.932 | 26.525 | 45.268 | 80.919 | 275 | 4.83 | 1.25 |
| Sr | 1 | 2.695 | 12.349 | 40.217 | 78.283 | 101 | 0.63 | 0.16 |
| Sr | 1 | 2.686 | 12.632 | 40.281 | 78.316 | 106 | 0.66 | 0.17 |
| Sr | 1 | 2.713 | 12.154 | 40.172 | 78.261 | 98 | 0.61 | 0.15 |
| Sr | 1 | 2.679 | 12.679 | 40.293 | 78.322 | 107 | 0.66 | 0.17 |
| Ba | 1 | 2.732 | 12.622 | 40.304 | 78.328 | 169 | 0.43 | 0.11 |
| Ba | 1 | 2.732 | 12.896 | 40.373 | 78.363 | 176 | 0.45 | 0.11 |
| Ba | 1 | 2.732 | 12.561 | 40.285 | 78.318 | 166 | 0.42 | 0.11 |
| Ba | 1 | 2.732 | 12.488 | 40.267 | 78.309 | 164 | 0.42 | 0.11 |
| Pb | 1 | 2.710 | 5.880 | 39.189 | 77.765 | 69 | 0.08 | 0.02 |
| Pb | 1 | 2.711 | 5.641 | 39.166 | 77.754 | 65 | 0.07 | 0.02 |
| Pb | 1 | 2.695 | 6.000 | 39.209 | 77.775 | 72 | 0.08 | 0.02 |
| Pb | 1 | 2.710 | 5.868 | 39.187 | 77.764 | 69 | 0.08 | 0.02 |
